# Core-level photoemission: Na5SbO, polymorph S1

The nominal charges in Na5SbO are Na +1, Sb -3 and O -2.

A core electron's binding energy is the cost of taking it out, and has two parts. The first is the depth of its level in the ground state, which follows the electrostatic potential at the atom. The second is the energy that the other electrons gain as they screen the hole. The second's change between crystals can outweigh the first's, so both are calculated. What the hole adds to the depth is E(hole) − E(ground) + the level in that supercell + the images' correction, or in a metal less the Fermi level in place of that correction. Softer PAW files move the zero of all levels, so a supercell's level differs from that in the crystal's own cell.

The depths come from the crystal's own cell, in r²SCAN at a cutoff of 500 eV, on the structure that r²SCAN+rVV10 relaxed. They are repeated in LAK, a meta-GGA of another design, for an error bar. A level includes exchange and correlation, and feels the potential over its own shell, so its shifts differ from shell to shell, and from those of the electrostatic potential at the core. The holes are made one at a time in supercells, in the same functional at 450 eV with the atoms held, and with softer PAW files for the atoms that only screen. They are made on sites that are picked to differ in depth and in neighbours, and each other site takes the screening of the one that is most like it in both.

Every energy with a hole holds a constant of that atom's PAW file, so the sums below aren't binding energies, and only their differences between crystals or sites have meaning. Each crystal's energies are counted from its own valence top, or from its Fermi level if it has no gap. A spectrometer counts from the Fermi level, whose place in a gap depends on the sample, so a measurement would shift all of one insulator's lines together, and their spacings are the safer test. Spin–orbit partners, multiplets and satellites aren't calculated.

Polymorph S1 has the space group Pnma and 28 atoms in its cell.

For reference, Na3Sb and Na2O are relaxed in the same way and put through the same calculation. They made up the lowest mixture of competing phases at 0 K in the learned potential of the structure search. DFT may favour another mixture, so a sample that split could hold other phases, with other spectra.

## Na5SbO, polymorph S1

Within 0.02 Å its space group is Pnma, and its cell of 28 atoms has these vectors in Å, which fix x, y and z: a₁ = (5.9215, 0.0000, 0.0000); a₂ = (0.0000, 6.3135, 0.0000); a₃ = (0.0000, 0.0000, 15.8937). Each atom's number in VASP's tables for this cell (a supercell has its own), its site and its fractional coordinates are:

```
  1 O1    0.24468 0.25000 0.68037
  2 O1    0.25532 0.75000 0.18037
  3 O1    0.75532 0.75000 0.31963
  4 O1    0.74468 0.25000 0.81963
  5 Na1   0.01663 0.47327 0.75580
  6 Na1   0.51663 0.47327 0.74420
  7 Na1   0.98337 0.52673 0.24420
  8 Na1   0.48337 0.52673 0.25580
  9 Na2   0.18941 0.99316 0.07733
 10 Na2   0.68941 0.50684 0.42267
 11 Na2   0.81059 0.00684 0.92267
 12 Na2   0.31059 0.49316 0.57733
 13 Na2   0.31059 0.00684 0.57733
 14 Na3   0.40675 0.25000 0.90649
 15 Na3   0.09324 0.75000 0.40649
 16 Na2   0.18941 0.50684 0.07733
 17 Na2   0.68941 0.99316 0.42267
 18 Na3   0.59324 0.75000 0.09351
 19 Na3   0.90676 0.25000 0.59351
 20 Na2   0.81059 0.49316 0.92267
 21 Na1   0.01663 0.02673 0.75580
 22 Na1   0.51663 0.02673 0.74420
 23 Na1   0.98337 0.97327 0.24420
 24 Na1   0.48337 0.97327 0.25580
 25 Sb1   0.21484 0.25000 0.40094
 26 Sb1   0.71484 0.25000 0.09906
 27 Sb1   0.78516 0.75000 0.59906
 28 Sb1   0.28516 0.75000 0.90094
```

| Site | Atoms in the cell | Neighbours (within 1.2 times either atom's nearest, as they are or scaled by covalent radii, with no atom but hydrogen between; a cation among anions lists only those) |
| --- | --- | --- |
| O1 | 4 | 7 Na at 2.28–2.43 Å |
| Na1 | 8 | 2 O at 2.29–2.37 Å; 2 Sb at 3.30–3.34 Å |
| Na2 | 8 | 1 O at 2.28 Å; 3 Sb at 3.25–3.53 Å |
| Na3 | 4 | 1 O at 2.43 Å; 3 Sb at 3.24–3.56 Å |
| Sb1 | 4 | 13 Na at 3.24–3.56 Å |

The ground state in r²SCAN, on a 4×4×2 mesh, where the highest filled level is at 1.3102 and the lowest empty one at 2.7096 eV. Its core levels, by atom, are:

```
       N       E                     dE             d eps       ncg     rms          rms(c)
DAV:   9    -0.223680661422E+03    0.37049E-05   -0.14311E-05  4344   0.510E-02
   1 F= -.22368066E+03 E0= -.22368066E+03  d E =-.624450E-30

the core state eigenenergies are
   1-  1s   -515.4263
   2-  1s   -515.4263
   3-  1s   -515.4263
   4-  1s   -515.4263
   5-  1s  -1045.7294  2s    -54.9543
   6-  1s  -1045.7294  2s    -54.9543
   7-  1s  -1045.7294  2s    -54.9543
   8-  1s  -1045.7294  2s    -54.9543
   9-  1s  -1046.1724  2s    -55.3782
  10-  1s  -1046.1724  2s    -55.3782
  11-  1s  -1046.1724  2s    -55.3782
  12-  1s  -1046.1724  2s    -55.3782
  13-  1s  -1046.1724  2s    -55.3782
  14-  1s  -1046.5795  2s    -55.7550
  15-  1s  -1046.5795  2s    -55.7550
  16-  1s  -1046.1724  2s    -55.3782
  17-  1s  -1046.1724  2s    -55.3782
  18-  1s  -1046.5795  2s    -55.7550
  19-  1s  -1046.5795  2s    -55.7550
  20-  1s  -1046.1724  2s    -55.3782
  21-  1s  -1045.7294  2s    -54.9543
  22-  1s  -1045.7294  2s    -54.9543
  23-  1s  -1045.7294  2s    -54.9543
  24-  1s  -1045.7294  2s    -54.9543
  25-  1s -30411.8108  2s  -4647.2847  2p  -4177.6040  3s   -916.1701  3p   -761.8599
       3d   -526.5172  4s   -149.1174  4p   -101.3508
  26-  1s -30411.8108  2s  -4647.2847  2p  -4177.6040  3s   -916.1701  3p   -761.8599
       3d   -526.5172  4s   -149.1174  4p   -101.3508
  27-  1s -30411.8108  2s  -4647.2847  2p  -4177.6040  3s   -916.1701  3p   -761.8599
       3d   -526.5172  4s   -149.1174  4p   -101.3508
  28-  1s -30411.8108  2s  -4647.2847  2p  -4177.6040  3s   -916.1701  3p   -761.8599
       3d   -526.5172  4s   -149.1174  4p   -101.3508
```

The ground state in LAK, on a 4×4×2 mesh, where the highest filled level is at 1.4271 and the lowest empty one at 3.0140 eV. Its core levels, by atom, are:

```
       N       E                     dE             d eps       ncg     rms          rms(c)
DAV:  13     0.553355667222E+02    0.30129E-05   -0.14197E-05  3920   0.368E-02
   1 F= 0.55335567E+02 E0= 0.55335567E+02  d E =-.114034E-20

the core state eigenenergies are
   1-  1s   -515.9504
   2-  1s   -515.9504
   3-  1s   -515.9504
   4-  1s   -515.9504
   5-  1s  -1047.3466  2s    -56.5336
   6-  1s  -1047.3466  2s    -56.5336
   7-  1s  -1047.3466  2s    -56.5336
   8-  1s  -1047.3466  2s    -56.5336
   9-  1s  -1047.7807  2s    -56.9529
  10-  1s  -1047.7807  2s    -56.9529
  11-  1s  -1047.7807  2s    -56.9529
  12-  1s  -1047.7807  2s    -56.9529
  13-  1s  -1047.7807  2s    -56.9529
  14-  1s  -1048.1937  2s    -57.3408
  15-  1s  -1048.1937  2s    -57.3408
  16-  1s  -1047.7807  2s    -56.9529
  17-  1s  -1047.7807  2s    -56.9529
  18-  1s  -1048.1937  2s    -57.3408
  19-  1s  -1048.1937  2s    -57.3408
  20-  1s  -1047.7807  2s    -56.9529
  21-  1s  -1047.3466  2s    -56.5336
  22-  1s  -1047.3466  2s    -56.5336
  23-  1s  -1047.3466  2s    -56.5336
  24-  1s  -1047.3466  2s    -56.5336
  25-  1s -30434.5781  2s  -4659.8387  2p  -4191.2884  3s   -921.0420  3p   -766.8536
       3d   -532.0474  4s   -151.4018  4p   -103.5406
  26-  1s -30434.5781  2s  -4659.8387  2p  -4191.2884  3s   -921.0420  3p   -766.8536
       3d   -532.0474  4s   -151.4018  4p   -103.5406
  27-  1s -30434.5781  2s  -4659.8387  2p  -4191.2884  3s   -921.0420  3p   -766.8536
       3d   -532.0474  4s   -151.4018  4p   -103.5406
  28-  1s -30434.5781  2s  -4659.8387  2p  -4191.2884  3s   -921.0420  3p   -766.8536
       3d   -532.0474  4s   -151.4018  4p   -103.5406
```

A level's depth is the highest filled level less its own energy:

| Site | Shell | Depth in r²SCAN (eV) | Depth in LAK (eV) |
| --- | --- | --- | --- |
| O1 | 1s | 516.736 | 517.377 |
| Na1 | 1s | 1047.040 | 1048.774 |
| Na2 | 1s | 1047.483 | 1049.208 |
| Na3 | 1s | 1047.890 | 1049.621 |
| Sb1 | 3d | 527.827 | 533.475 |

Its holes are made in a supercell of 112 atoms, in which a hole's images lie at least 12.6 Å away. The electron leaves the cell, whose charge a uniform background cancels.

The charge's images are screened by the electrons' permittivity, which r²SCAN gives, for independent particles and at zero frequency, as:

```
  frequency dependent      REAL DIELECTRIC FUNCTION (independent particle, no local field effects) density-density
     E(ev)        X           Y           Z          XY          YZ          ZX
  --------------------------------------------------------------------------------------------------------------
    0.000000    6.649905    5.882784    6.082500    0.000000    0.000000    0.000000
```

With it, Ewald's sum for a point charge in this supercell gives 0.243 eV, which the images have taken off the hole's energy and is added back.

A hole in O1's 1s shell, on a 2×2×2 mesh. The settings with the hole are below, and then the last cycles without it and with it.

```
ENCUT = 450
LREAL = Auto
NBANDS = 145
ISMEAR = 0
SIGMA = 0.03
METAGGA = R2SCAN
ICORELEVEL = 2
CLNT = 1
CLN = 1
CLL = 0
CLZ = 1
NELECT = 256.0

       N       E                     dE             d eps       ncg     rms          rms(c)
DAV:  10    -0.896010776676E+03    0.41561E-05   -0.18944E-03  2580   0.124E-01    0.337E-02
DAV:  11    -0.896010809626E+03   -0.32950E-04   -0.32813E-04  1635   0.497E-02
   1 F= -.89601081E+03 E0= -.89601081E+03  d E =-.184077E-14
the core state eigenenergies are
   1-  1s   -514.9146

       N       E                     dE             d eps       ncg     rms          rms(c)
DAV:  16    -0.102670674763E+04   -0.15579E-03   -0.20612E-03  2580   0.127E-01    0.972E-02
DAV:  17    -0.102670672065E+04    0.26974E-04   -0.36599E-04  1665   0.582E-02
   1 F= -.10267067E+04 E0= -.10267067E+04  d E =-.738128E-21
```

VASP's list of core levels for the supercell without the hole has it at -514.9146 eV. So the hole adds (-1026.707) − (-896.011) + (-514.915) + 0.243 = -645.368 eV to the level's depth.

A hole in Na1's 1s shell, on a 2×2×2 mesh. The settings with the hole are below, and then the last cycles without it and with it.

```
ENCUT = 450
LREAL = Auto
NBANDS = 148
ISMEAR = 0
SIGMA = 0.03
NELECT = 262.0
METAGGA = R2SCAN
ICORELEVEL = 2
CLNT = 2
CLN = 1
CLL = 0
CLZ = 1

       N       E                     dE             d eps       ncg     rms          rms(c)
DAV:   7    -0.895991730254E+03    0.27860E-03   -0.52432E-03  3525   0.214E-01    0.937E-02
DAV:   8    -0.895991729552E+03    0.70204E-06   -0.87051E-04  2640   0.785E-02
   1 F= -.89599173E+03 E0= -.89599173E+03  d E =-.490999E-21
the core state eigenenergies are
  17-  1s  -1045.0885  2s    -54.3066

       N       E                     dE             d eps       ncg     rms          rms(c)
DAV:  23    -0.108036699867E+04    0.40027E-03   -0.41367E-04  2400   0.813E-02    0.103E-01
DAV:  24    -0.108036689353E+04    0.10514E-03   -0.82792E-04  2475   0.743E-02
   1 F= -.10803669E+04 E0= -.10803669E+04  d E =-.242951E-41
```

VASP's list of core levels for the supercell without the hole has it at -1045.0885 eV. So the hole adds (-1080.367) − (-895.992) + (-1045.089) + 0.243 = -1229.221 eV to the level's depth.

A hole in Na2's 1s shell, on a 2×2×2 mesh. The settings with the hole are below, and then the last cycles without it and with it.

```
ENCUT = 450
LREAL = Auto
NBANDS = 148
ISMEAR = 0
SIGMA = 0.03
NELECT = 262.0
METAGGA = R2SCAN
ICORELEVEL = 2
CLNT = 2
CLN = 1
CLL = 0
CLZ = 1

       N       E                     dE             d eps       ncg     rms          rms(c)
DAV:   8    -0.896005001679E+03    0.52080E-04   -0.12465E-03  2685   0.945E-02    0.106E-01
DAV:   9    -0.896004909177E+03    0.92502E-04   -0.61601E-04  2670   0.597E-02
   1 F= -.89600491E+03 E0= -.89600491E+03  d E =-.199672E-14
the core state eigenenergies are
  17-  1s  -1045.5496  2s    -54.7489

       N       E                     dE             d eps       ncg     rms          rms(c)
DAV:  17    -0.108008854701E+04   -0.78961E-04   -0.19654E-03  3390   0.106E-01    0.127E-01
DAV:  18    -0.108008855006E+04   -0.30478E-05   -0.15840E-04  1665   0.334E-02
   1 F= -.10800886E+04 E0= -.10800886E+04  d E =-.372422E-11
```

VASP's list of core levels for the supercell without the hole has it at -1045.5496 eV. So the hole adds (-1080.089) − (-896.005) + (-1045.550) + 0.243 = -1229.391 eV to the level's depth.

A hole in Na3's 1s shell, on a 2×2×2 mesh. The settings with the hole are below, and then the last cycles without it and with it.

```
ENCUT = 450
LREAL = Auto
NBANDS = 148
ISMEAR = 0
SIGMA = 0.03
NELECT = 262.0
METAGGA = R2SCAN
ICORELEVEL = 2
CLNT = 2
CLN = 1
CLL = 0
CLZ = 1

       N       E                     dE             d eps       ncg     rms          rms(c)
DAV:   8    -0.896012595320E+03    0.36336E-04   -0.11983E-03  1995   0.933E-02    0.696E-02
DAV:   9    -0.896012690095E+03   -0.94774E-04   -0.77237E-04  1890   0.746E-02
   1 F= -.89601269E+03 E0= -.89601269E+03  d E =-.369020E-22
the core state eigenenergies are
  17-  1s  -1045.9507  2s    -55.1197

       N       E                     dE             d eps       ncg     rms          rms(c)
DAV:  17    -0.107971036163E+04   -0.83202E-04   -0.14197E-03  2025   0.913E-02    0.544E-02
DAV:  18    -0.107971029942E+04    0.62210E-04   -0.27694E-04  1665   0.626E-02
   1 F= -.10797103E+04 E0= -.10797103E+04  d E =-.583412E-25
```

VASP's list of core levels for the supercell without the hole has it at -1045.9507 eV. So the hole adds (-1079.710) − (-896.013) + (-1045.951) + 0.243 = -1229.406 eV to the level's depth.

A hole in Sb1's 3d shell, on a 2×2×2 mesh. The settings with the hole are below, and then the last cycles without it and with it.

```
ENCUT = 450
LREAL = Auto
NBANDS = 150
ISMEAR = 0
SIGMA = 0.03
NELECT = 266.0
METAGGA = R2SCAN
ICORELEVEL = 2
CLNT = 3
CLN = 3
CLL = 2
CLZ = 1

       N       E                     dE             d eps       ncg     rms          rms(c)
DAV:  16    -0.896066393099E+03    0.22786E-03   -0.95940E-04  2445   0.795E-02    0.541E-02
DAV:  17    -0.896066427810E+03   -0.34712E-04   -0.85706E-05  1125   0.286E-02
   1 F= -.89606643E+03 E0= -.89606643E+03  d E =-.201788E-18
the core state eigenenergies are
  97-  1s -30411.2317  2s  -4646.7051  2p  -4177.0244  3s   -915.5904  3p   -761.2802
       3d   -525.9375  4s   -148.5376  4p   -100.7709

       N       E                     dE             d eps       ncg     rms          rms(c)
DAV:  16    -0.117783430044E+04    0.11532E-03   -0.13940E-03  2715   0.171E-01    0.537E-02
DAV:  17    -0.117783439391E+04   -0.93475E-04   -0.93264E-04  1890   0.806E-02
   1 F= -.11778344E+04 E0= -.11778344E+04  d E =-.161296E-25
```

VASP's list of core levels for the supercell without the hole has it at -525.9375 eV. So the hole adds (-1177.834) − (-896.066) + (-525.938) + 0.243 = -807.463 eV to the level's depth.

| Site | Depth (eV) | Hole taken from | What it adds (eV) | Sum (eV) |
| --- | --- | --- | --- | --- |
| O1 | 516.736 | O1 | -645.368 | -128.631 |
| Na1 | 1047.040 | Na1 | -1229.221 | -182.181 |
| Na2 | 1047.483 | Na2 | -1229.391 | -181.908 |
| Na3 | 1047.890 | Na3 | -1229.406 | -181.516 |
| Sb1 | 527.827 | Sb1 | -807.463 | -279.635 |

## Na3Sb, a competing phase

Within 0.02 Å its space group is P63cm, and its cell of 24 atoms has these vectors in Å, which fix x, y and z: a₁ = (9.1723, 0.0000, 0.0000); a₂ = (-4.5861, 7.9434, 0.0000); a₃ = (0.0000, 0.0000, 9.3889). Each atom's number in VASP's tables for this cell (a supercell has its own), its site and its fractional coordinates are:

```
  1 Na1   0.00000 0.00000 0.21557
  2 Na1   0.00000 0.00000 0.71556
  3 Na2   0.33333 0.66667 0.76517
  4 Na2   0.66667 0.33333 0.26517
  5 Na2   0.33333 0.66667 0.26517
  6 Na2   0.66667 0.33333 0.76517
  7 Na3   0.31443 0.00000 0.41646
  8 Na3   0.00000 0.68557 0.91646
  9 Na3   0.31443 0.31443 0.91646
 10 Na3   0.68557 0.68557 0.41646
 11 Na3   0.00000 0.31443 0.41646
 12 Na3   0.68557 0.00000 0.91646
 13 Na4   0.35014 0.00000 0.08348
 14 Na4   0.00000 0.64986 0.58348
 15 Na4   0.35014 0.35014 0.58348
 16 Na4   0.64986 0.64986 0.08348
 17 Na4   0.00000 0.35014 0.08348
 18 Na4   0.64986 0.00000 0.58348
 19 Sb1   0.66790 0.00000 0.24983
 20 Sb1   0.00000 0.33210 0.74983
 21 Sb1   0.66790 0.66790 0.74983
 22 Sb1   0.33210 0.33210 0.24983
 23 Sb1   0.00000 0.66790 0.24983
 24 Sb1   0.33210 0.00000 0.74983
```

| Site | Atoms in the cell | Neighbours (within 1.2 times either atom's nearest, as they are or scaled by covalent radii, with no atom but hydrogen between; a cation among anions lists only those) |
| --- | --- | --- |
| Na1 | 2 | 3 Sb at 3.06 Å |
| Na2 | 4 | 3 Sb at 3.07 Å |
| Na3 | 6 | 4 Sb at 3.13–3.60 Å |
| Na4 | 6 | 4 Sb at 3.14–3.50 Å |
| Sb1 | 6 | 11 Na at 3.06–3.60 Å |

The ground state in r²SCAN, on a 3×3×3 mesh, where the highest filled level is at 1.0983 and the lowest empty one at 2.1384 eV. Its core levels, by atom, are:

```
       N       E                     dE             d eps       ncg     rms          rms(c)
DAV:  11    -0.232273308357E+03    0.19559E-05   -0.16867E-06  1008   0.306E-02
   1 F= -.23227331E+03 E0= -.23227331E+03  d E =-.550401E-26

the core state eigenenergies are
   1-  1s  -1046.7381  2s    -55.9399
   2-  1s  -1046.7381  2s    -55.9399
   3-  1s  -1046.7331  2s    -55.9337
   4-  1s  -1046.7331  2s    -55.9337
   5-  1s  -1046.7331  2s    -55.9337
   6-  1s  -1046.7331  2s    -55.9337
   7-  1s  -1047.0232  2s    -56.1859
   8-  1s  -1047.0232  2s    -56.1859
   9-  1s  -1047.0232  2s    -56.1859
  10-  1s  -1047.0232  2s    -56.1859
  11-  1s  -1047.0232  2s    -56.1859
  12-  1s  -1047.0232  2s    -56.1859
  13-  1s  -1047.0295  2s    -56.1921
  14-  1s  -1047.0295  2s    -56.1921
  15-  1s  -1047.0295  2s    -56.1921
  16-  1s  -1047.0295  2s    -56.1921
  17-  1s  -1047.0295  2s    -56.1921
  18-  1s  -1047.0295  2s    -56.1921
  19-  1s -30412.1967  2s  -4647.6745  2p  -4177.9935  3s   -916.5615  3p   -762.2513
       3d   -526.9086  4s   -149.5117  4p   -101.7456
  20-  1s -30412.1967  2s  -4647.6745  2p  -4177.9935  3s   -916.5615  3p   -762.2513
       3d   -526.9086  4s   -149.5117  4p   -101.7456
  21-  1s -30412.1967  2s  -4647.6745  2p  -4177.9935  3s   -916.5615  3p   -762.2513
       3d   -526.9086  4s   -149.5117  4p   -101.7456
  22-  1s -30412.1967  2s  -4647.6745  2p  -4177.9935  3s   -916.5615  3p   -762.2513
       3d   -526.9086  4s   -149.5117  4p   -101.7456
  23-  1s -30412.1967  2s  -4647.6745  2p  -4177.9935  3s   -916.5615  3p   -762.2513
       3d   -526.9086  4s   -149.5117  4p   -101.7456
  24-  1s -30412.1967  2s  -4647.6745  2p  -4177.9935  3s   -916.5615  3p   -762.2513
       3d   -526.9086  4s   -149.5117  4p   -101.7456
```

The ground state in LAK, on a 3×3×3 mesh, where the highest filled level is at 1.2470 and the lowest empty one at 2.5268 eV. Its core levels, by atom, are:

```
       N       E                     dE             d eps       ncg     rms          rms(c)
DAV:  14     0.146007670680E+03   -0.47674E-05   -0.17977E-06  1072   0.266E-02
   1 F= 0.14600767E+03 E0= 0.14600767E+03  d E =-.150008E-29

the core state eigenenergies are
   1-  1s  -1048.3414  2s    -57.5134
   2-  1s  -1048.3414  2s    -57.5134
   3-  1s  -1048.3367  2s    -57.5077
   4-  1s  -1048.3367  2s    -57.5077
   5-  1s  -1048.3367  2s    -57.5077
   6-  1s  -1048.3367  2s    -57.5077
   7-  1s  -1048.6007  2s    -57.7391
   8-  1s  -1048.6007  2s    -57.7391
   9-  1s  -1048.6007  2s    -57.7391
  10-  1s  -1048.6007  2s    -57.7391
  11-  1s  -1048.6007  2s    -57.7391
  12-  1s  -1048.6007  2s    -57.7391
  13-  1s  -1048.6062  2s    -57.7441
  14-  1s  -1048.6062  2s    -57.7441
  15-  1s  -1048.6062  2s    -57.7441
  16-  1s  -1048.6062  2s    -57.7441
  17-  1s  -1048.6062  2s    -57.7441
  18-  1s  -1048.6062  2s    -57.7441
  19-  1s -30434.9312  2s  -4660.1956  2p  -4191.6451  3s   -921.4010  3p   -767.2126
       3d   -532.4063  4s   -151.7643  4p   -103.9039
  20-  1s -30434.9312  2s  -4660.1956  2p  -4191.6451  3s   -921.4010  3p   -767.2126
       3d   -532.4063  4s   -151.7643  4p   -103.9039
  21-  1s -30434.9312  2s  -4660.1956  2p  -4191.6451  3s   -921.4010  3p   -767.2126
       3d   -532.4063  4s   -151.7643  4p   -103.9039
  22-  1s -30434.9312  2s  -4660.1956  2p  -4191.6451  3s   -921.4010  3p   -767.2126
       3d   -532.4063  4s   -151.7643  4p   -103.9039
  23-  1s -30434.9312  2s  -4660.1956  2p  -4191.6451  3s   -921.4010  3p   -767.2126
       3d   -532.4063  4s   -151.7643  4p   -103.9039
  24-  1s -30434.9312  2s  -4660.1956  2p  -4191.6451  3s   -921.4010  3p   -767.2126
       3d   -532.4063  4s   -151.7643  4p   -103.9039
```

A level's depth is the highest filled level less its own energy:

| Site | Shell | Depth in r²SCAN (eV) | Depth in LAK (eV) |
| --- | --- | --- | --- |
| Na1 | 1s | 1047.836 | 1049.588 |
| Na2 | 1s | 1047.831 | 1049.584 |
| Na3 | 1s | 1048.121 | 1049.848 |
| Na4 | 1s | 1048.128 | 1049.853 |
| Sb1 | 3d | 528.007 | 533.653 |

Its holes are made in a supercell of 72 atoms, in which a hole's images lie at least 13.1 Å away. The electron leaves the cell, whose charge a uniform background cancels.

The charge's images are screened by the electrons' permittivity, which r²SCAN gives, for independent particles and at zero frequency, as:

```
  frequency dependent      REAL DIELECTRIC FUNCTION (independent particle, no local field effects) density-density
     E(ev)        X           Y           Z
  ------------------------------------------------
    0.000000    7.715291    7.715291    7.676154
```

Only the diagonal is shown and used.

With it, Ewald's sum for a point charge in this supercell gives 0.211 eV, which the images have taken off the hole's energy and is added back.

A hole in Na2's 1s shell, on a 2×2×2 mesh. The settings with the hole are below, and then the last cycles without it and with it.

```
ENCUT = 450
LREAL = Auto
NBANDS = 86
ISMEAR = 0
SIGMA = 0.03
NELECT = 150.0
METAGGA = R2SCAN
ICORELEVEL = 2
CLNT = 1
CLN = 1
CLL = 0
CLZ = 1

       N       E                     dE             d eps       ncg     rms          rms(c)
DAV:   6    -0.696334872235E+03    0.24878E-03   -0.96299E-04   810   0.567E-02    0.647E-02
DAV:   7    -0.696334879674E+03   -0.74391E-05   -0.38975E-05   490   0.212E-02
   1 F= -.69633488E+03 E0= -.69633488E+03  d E =-.352478E-14
the core state eigenenergies are
   1-  1s  -1045.9907  2s    -55.1859

       N       E                     dE             d eps       ncg     rms          rms(c)
DAV:  11    -0.880091546093E+03   -0.77356E-04   -0.19320E-03   940   0.110E-01    0.967E-02
DAV:  12    -0.880091548811E+03   -0.27176E-05   -0.20681E-04   710   0.380E-02
   1 F= -.88009155E+03 E0= -.88009155E+03  d E =-.974828E-13
```

VASP's list of core levels for the supercell without the hole has it at -1045.9907 eV. So the hole adds (-880.092) − (-696.335) + (-1045.991) + 0.211 = -1229.537 eV to the level's depth.

A hole in Na4's 1s shell, on a 2×2×2 mesh. The settings with the hole are below, and then the last cycles without it and with it.

```
ENCUT = 450
LREAL = Auto
NBANDS = 86
ISMEAR = 0
SIGMA = 0.03
NELECT = 150.0
METAGGA = R2SCAN
ICORELEVEL = 2
CLNT = 1
CLN = 1
CLL = 0
CLZ = 1

       N       E                     dE             d eps       ncg     rms          rms(c)
DAV:   6    -0.696341676932E+03    0.27617E-03   -0.10442E-03  1260   0.584E-02    0.676E-02
DAV:   7    -0.696341681106E+03   -0.41741E-05   -0.42440E-05   795   0.220E-02
   1 F= -.69634168E+03 E0= -.69634168E+03  d E =-.244029E-11
the core state eigenenergies are
   1-  1s  -1046.2832  2s    -55.4402

       N       E                     dE             d eps       ncg     rms          rms(c)
DAV:  11    -0.879828349516E+03    0.77464E-03   -0.13081E-03  1245   0.986E-02    0.781E-02
DAV:  12    -0.879828331837E+03    0.17680E-04   -0.29491E-04  1260   0.441E-02
   1 F= -.87982833E+03 E0= -.87982833E+03  d E =-.106837E-17
```

VASP's list of core levels for the supercell without the hole has it at -1046.2832 eV. So the hole adds (-879.828) − (-696.342) + (-1046.283) + 0.211 = -1229.559 eV to the level's depth.

A hole in Sb1's 3d shell, on a 2×2×2 mesh. The settings with the hole are below, and then the last cycles without it and with it.

```
ENCUT = 450
LREAL = Auto
NBANDS = 88
ISMEAR = 0
SIGMA = 0.03
NELECT = 154.0
METAGGA = R2SCAN
ICORELEVEL = 2
CLNT = 2
CLN = 3
CLL = 2
CLZ = 1

       N       E                     dE             d eps       ncg     rms          rms(c)
DAV:   6    -0.696387592133E+03    0.30293E-03   -0.20362E-03  1545   0.105E-01    0.730E-02
DAV:   7    -0.696387606138E+03   -0.14005E-04   -0.75549E-05   810   0.316E-02
   1 F= -.69638761E+03 E0= -.69638761E+03  d E =-.196161E-18
the core state eigenenergies are
  55-  1s -30411.4786  2s  -4646.9554  2p  -4177.2745  3s   -915.8424  3p   -761.5322
       3d   -526.1895  4s   -148.7922  4p   -101.0259

       N       E                     dE             d eps       ncg     rms          rms(c)
DAV:  18    -0.977975169555E+03    0.72109E-04   -0.46144E-04  1665   0.128E-01    0.353E-01
DAV:  19    -0.977975125169E+03    0.44386E-04   -0.16091E-04  1035   0.793E-02
   1 F= -.97797513E+03 E0= -.97797513E+03  d E =-.621195E-13
```

VASP's list of core levels for the supercell without the hole has it at -526.1895 eV. So the hole adds (-977.975) − (-696.388) + (-526.189) + 0.211 = -807.566 eV to the level's depth.

| Site | Depth (eV) | Hole taken from | What it adds (eV) | Sum (eV) |
| --- | --- | --- | --- | --- |
| Na1 | 1047.836 | Na2 | -1229.537 | -181.700 |
| Na2 | 1047.831 | Na2 | -1229.537 | -181.705 |
| Na3 | 1048.121 | Na4 | -1229.559 | -181.438 |
| Na4 | 1048.128 | Na4 | -1229.559 | -181.431 |
| Sb1 | 528.007 | Sb1 | -807.566 | -279.560 |

## Na2O, a competing phase

Within 0.02 Å its space group is Fm-3m, and its cell of 3 atoms has these vectors in Å, which fix x, y and z: a₁ = (0.0000, 2.7297, 2.7297); a₂ = (2.7297, 0.0000, 2.7297); a₃ = (2.7297, 2.7297, 0.0000). Each atom's number in VASP's tables for this cell (a supercell has its own), its site and its fractional coordinates are:

```
  1 O1    0.00000 0.00000 0.00000
  2 Na1   0.25000 0.25000 0.25000
  3 Na1   0.75000 0.75000 0.75000
```

| Site | Atoms in the cell | Neighbours (within 1.2 times either atom's nearest, as they are or scaled by covalent radii, with no atom but hydrogen between; a cation among anions lists only those) |
| --- | --- | --- |
| O1 | 1 | 8 Na at 2.36 Å |
| Na1 | 2 | 4 O at 2.36 Å |

The ground state in r²SCAN, on a 7×7×7 mesh, where the highest filled level is at 0.5676 and the lowest empty one at 3.3138 eV. Its core levels, by atom, are:

```
       N       E                     dE             d eps       ncg     rms          rms(c)
DAV:   9    -0.172659081438E+02   -0.38123E-06   -0.51074E-09   976   0.616E-04
   1 F= -.17265908E+02 E0= -.17265908E+02  d E =-.113066E-10

the core state eigenenergies are
   1-  1s   -515.1322
   2-  1s  -1044.9750  2s    -54.2474
   3-  1s  -1044.9750  2s    -54.2474
```

The ground state in LAK, on a 7×7×7 mesh, where the highest filled level is at 0.6647 and the lowest empty one at 3.4716 eV. Its core levels, by atom, are:

```
       N       E                     dE             d eps       ncg     rms          rms(c)
DAV:  11    -0.105839909434E+02   -0.53086E-06   -0.14076E-09   912   0.218E-04
   1 F= -.10583991E+02 E0= -.10583991E+02  d E =-.134260E-47

the core state eigenenergies are
   1-  1s   -515.7206
   2-  1s  -1046.6477  2s    -55.8705
   3-  1s  -1046.6477  2s    -55.8705
```

A level's depth is the highest filled level less its own energy:

| Site | Shell | Depth in r²SCAN (eV) | Depth in LAK (eV) |
| --- | --- | --- | --- |
| O1 | 1s | 515.700 | 516.385 |
| Na1 | 1s | 1045.543 | 1047.312 |

Its holes are made in a supercell of 39 atoms, in which a hole's images lie at least 8.6 Å away. The electron leaves the cell, whose charge a uniform background cancels.

The charge's images are screened by the electrons' permittivity, which r²SCAN gives, for independent particles and at zero frequency, as:

```
  frequency dependent      REAL DIELECTRIC FUNCTION (independent particle, no local field effects) density-density
     E(ev)        X           Y           Z          XY          YZ          ZX
  --------------------------------------------------------------------------------------------------------------
    0.000000    2.752240    2.752240    2.752240   -0.000000   -0.000000   -0.000000
```

With it, Ewald's sum for a point charge in this supercell gives 0.933 eV, which the images have taken off the hole's energy and is added back.

A hole in O1's 1s shell, on a 3×3×3 mesh. The settings with the hole are below, and then the last cycles without it and with it.

```
ENCUT = 450
LREAL = Auto
NBANDS = 60
ISMEAR = 0
SIGMA = 0.03
METAGGA = R2SCAN
ICORELEVEL = 2
CLNT = 1
CLN = 1
CLL = 0
CLZ = 1
NELECT = 104.0

       N       E                     dE             d eps       ncg     rms          rms(c)
DAV:   9    -0.226122621786E+03    0.19261E-03   -0.72334E-04  1208   0.255E-01    0.363E-02
DAV:  10    -0.226122627378E+03   -0.55913E-05   -0.14922E-04   580   0.497E-02
   1 F= -.22612263E+03 E0= -.22612263E+03  d E =-.475035E-15
the core state eigenenergies are
   1-  1s   -515.0908

       N       E                     dE             d eps       ncg     rms          rms(c)
DAV:  19    -0.356627503718E+03    0.17743E-03   -0.43306E-04   736   0.698E-02    0.430E-02
DAV:  20    -0.356627498780E+03    0.49380E-05   -0.26878E-05   472   0.315E-02
   1 F= -.35662750E+03 E0= -.35662750E+03  d E =-.132804E-20
```

VASP's list of core levels for the supercell without the hole has it at -515.0908 eV. So the hole adds (-356.627) − (-226.123) + (-515.091) + 0.933 = -644.662 eV to the level's depth.

A hole in Na1's 1s shell, on a 3×3×3 mesh. The settings with the hole are below, and then the last cycles without it and with it.

```
ENCUT = 450
LREAL = Auto
NBANDS = 63
ISMEAR = 0
SIGMA = 0.03
NELECT = 110.0
METAGGA = R2SCAN
ICORELEVEL = 2
CLNT = 2
CLN = 1
CLL = 0
CLZ = 1

       N       E                     dE             d eps       ncg     rms          rms(c)
DAV:   7    -0.226078841771E+03    0.12637E-03   -0.13899E-03   833   0.121E-01    0.306E-02
DAV:   8    -0.226078823001E+03    0.18770E-04   -0.36755E-05   529   0.399E-02
   1 F= -.22607882E+03 E0= -.22607882E+03  d E =-.109997E-11
the core state eigenenergies are
  14-  1s  -1044.8053  2s    -54.0694

       N       E                     dE             d eps       ncg     rms          rms(c)
DAV:  12    -0.410648804017E+03    0.21574E-03   -0.70359E-04   938   0.119E-01    0.270E-02
DAV:  13    -0.410648816128E+03   -0.12111E-04   -0.19965E-04   776   0.626E-02
   1 F= -.41064882E+03 E0= -.41064882E+03  d E =-.129705E-41
```

VASP's list of core levels for the supercell without the hole has it at -1044.8053 eV. So the hole adds (-410.649) − (-226.079) + (-1044.805) + 0.933 = -1228.442 eV to the level's depth.

| Site | Depth (eV) | Hole taken from | What it adds (eV) | Sum (eV) |
| --- | --- | --- | --- | --- |
| O1 | 515.700 | O1 | -644.662 | -128.963 |
| Na1 | 1045.543 | Na1 | -1228.442 | -182.900 |

## Shifts

The mean of Na's sums in Na3Sb, weighted by atoms, is -181.524 eV. So Na1's line lies at -182.181 − (-181.524) = -0.66 eV from it. The column without the hole is the same difference of the depths alone, and the error bar is how much that changes in LAK.

| Element | Reference | Mean of its sums (eV) |
| --- | --- | --- |
| O | Na2O | -128.963 |
| Na | Na3Sb | -181.524 |
| Sb | Na3Sb | -279.560 |

| Line | Phase | Site | Atoms | Reference | Shift (eV) | That shell's level, without the hole (eV) | Own hole |
| --- | --- | --- | --- | --- | --- | --- | --- |
| O 1s | S1 | O1 | 4 | Na2O | +0.33 ± 0.04 | +1.04 | yes |
| Na 1s | S1 | Na1 | 8 | Na3Sb | -0.66 ± <0.01 | -0.99 | yes |
| Na 1s | S1 | Na2 | 8 | Na3Sb | -0.38 ± 0.01 | -0.54 | yes |
| Na 1s | S1 | Na3 | 4 | Na3Sb | +0.01 ± <0.01 | -0.14 | yes |
| Na 1s | Na3Sb | Na1 | 2 | Na3Sb | -0.18 ± 0.02 | -0.19 | no |
| Na 1s | Na3Sb | Na2 | 4 | Na3Sb | -0.18 ± 0.02 | -0.20 | yes |
| Na 1s | Na3Sb | Na3 | 6 | Na3Sb | +0.09 ± 0.01 | +0.09 | no |
| Na 1s | Na3Sb | Na4 | 6 | Na3Sb | +0.09 ± 0.01 | +0.10 | yes |
| Na 1s | Na2O | Na1 | 2 | Na3Sb | -1.38 ± 0.04 | -2.48 | yes |
| Sb 3d | S1 | Sb1 | 4 | Na3Sb | -0.08 ± <0.01 | -0.18 | yes |

The spacing of two elements' lines needs no valence top, and no correction for images while both holes stay compact, so its change from a competing phase is the surer mark. Its error bar is how much the same change, taken from the depths alone, differs in LAK.

| Lines | Phase | Competing phase | Difference of the mean sums (eV) | The same in the competing phase (eV) | Change (eV) |
| --- | --- | --- | --- | --- | --- |
| Na 1s − O 1s | S1 | Na2O | -53.308 | -53.937 | +0.63 ± <0.01 |
| Sb 3d − Na 1s | S1 | Na3Sb | -97.696 | -98.035 | +0.34 ± 0.01 |

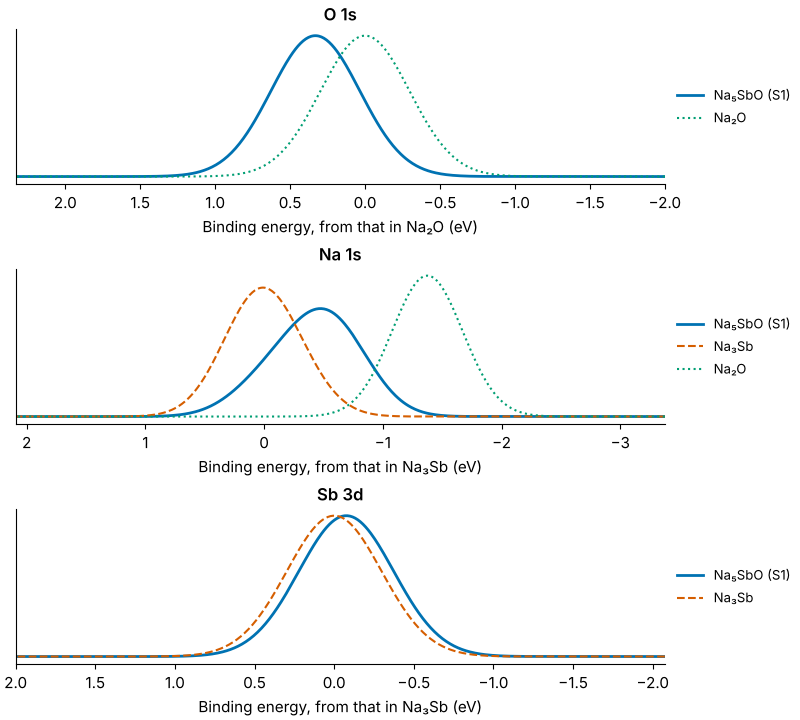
The core-level photoemission lines of Na5SbO (S1) and of its competing phases, with a core hole, in r²SCAN. Each crystal's energies are counted from its own valence top, or Fermi level if it has no gap, so unless both are metals, an offset between two crystals' lines includes the difference between those zeros. Each panel's zero is the mean line of the phase that its axis names. Lines are drawn 0.7 eV wide, without spin–orbit partners or satellites.

## Wall times

Each is the whole time from the start to the converged result. Like runs can differ several times over from one machine to another.

```
VASP, r²SCAN, core levels, Na5SbO (S1), 28 atoms, 500 eV, 4×4×2 k-points: 9.1 min on 16 virtual CPU cores (AMD EPYC)
VASP, LAK, core levels, Na5SbO (S1), 28 atoms, 500 eV, 4×4×2 k-points: 9.3 min on 16 virtual CPU cores (AMD EPYC)
VASP, r²SCAN, permittivity, Na5SbO (S1), 28 atoms, 450 eV, 5×5×2 k-points: 8.9 min on 16 virtual CPU cores (AMD EPYC)
VASP, r²SCAN, ground state, a hole in O1's 1s and its K edge, Na5SbO (S1), 112 atoms, 450 eV, 2×2×2 k-points, then 1500 bands on 3×3×2: 20.1 min on 60 virtual CPU cores (Intel(R) Xeon(R) Processor)
VASP, r²SCAN, ground state, a hole in Na1's 1s and its K edge, Na5SbO (S1), 112 atoms, 450 eV, 2×2×2 k-points, then 1500 bands on 3×3×2: 30.7 min on 60 virtual CPU cores (Intel(R) Xeon(R) Processor)
VASP, r²SCAN, ground state, a hole in Na2's 1s and its K edge, Na5SbO (S1), 112 atoms, 450 eV, 2×2×2 k-points, then 1500 bands on 3×3×2: 24.0 min on 60 virtual CPU cores (Intel(R) Xeon(R) Processor)
VASP, r²SCAN, ground state, a hole in Na3's 1s and its K edge, Na5SbO (S1), 112 atoms, 450 eV, 2×2×2 k-points, then 1500 bands on 3×3×2: 29.7 min on 60 virtual CPU cores (Intel(R) Xeon(R) Processor)
VASP, r²SCAN, ground state and a hole in Sb1's 3d, Na5SbO (S1), 112 atoms, 450 eV, 2×2×2 k-points: 8.0 min on 60 virtual CPU cores (AMD EPYC)
VASP, r²SCAN, core levels, Na3Sb, 24 atoms, 500 eV, 3×3×3 k-points: 3 min on 16 virtual CPU cores
VASP, LAK, core levels, Na3Sb, 24 atoms, 500 eV, 3×3×3 k-points: 4.7 min on 16 virtual CPU cores (AMD EPYC)
VASP, r²SCAN, permittivity, Na3Sb, 24 atoms, 450 eV, 4×4×4 k-points: 8.6 min on 16 virtual CPU cores (AMD EPYC)
VASP, r²SCAN, ground state, a hole in Na2's 1s and its K edge, Na3Sb, 72 atoms, 450 eV, 2×2×2 k-points, then 1260 bands on 2×2×2: 8.4 min on 60 virtual CPU cores (Intel(R) Xeon(R) Processor)
VASP, r²SCAN, ground state, a hole in Na4's 1s and its K edge, Na3Sb, 72 atoms, 450 eV, 2×2×2 k-points, then 1260 bands on 2×2×2: 17.6 min on 60 virtual CPU cores (AMD EPYC)
VASP, r²SCAN, ground state and a hole in Sb1's 3d, Na3Sb, 72 atoms, 450 eV, 2×2×2 k-points: 4 min on 60 virtual CPU cores
VASP, r²SCAN, core levels, Na2O, 3 atoms, 500 eV, 7×7×7 k-points: 1 min on 16 virtual CPU cores
VASP, LAK, core levels, Na2O, 3 atoms, 500 eV, 7×7×7 k-points: 0.48 min on 16 virtual CPU cores (AMD EPYC)
VASP, r²SCAN, permittivity, Na2O, 3 atoms, 450 eV, 9×9×9 k-points: 0.25 min on 16 virtual CPU cores (AMD EPYC)
VASP, r²SCAN, ground state, a hole in O1's 1s and its K edge, Na2O, 39 atoms, 450 eV, 3×3×3 k-points, then 352 bands on 4×4×4: 5 min on 16 virtual CPU cores
VASP, r²SCAN, ground state, a hole in Na1's 1s and its K edge, Na2O, 39 atoms, 450 eV, 3×3×3 k-points, then 368 bands on 4×4×4: 5 min on 16 virtual CPU cores
```
